# The electronic properties of each polymorph of Pd2SCl6

The nominal charges in Pd2SCl6 are Pd +4, S -2 and Cl -1. A search with a learned interatomic potential found its low states, of which a few were chosen to stand for the rest. The states were relaxed in DFT (VASP 6.6.1, r²SCAN+rVV10, PAW, a cutoff of 600 eV, no spin-orbit coupling and no U), keeping their symmetry. They were picked by the potential's energies, as the lowest states of the close polymorphs and of some unlike ones, so some low states are left out. The relaxations used a coarser k-mesh than the final energies and bands. Spins started parallel, so other magnetic orders weren't tried here. A structure is given by its space group, its conventional cell in Å and degrees, and one atom of each site, with its Wyckoff position and fractional coordinates. Wave vectors and meshes refer to the primitive cell that was calculated, which isn't always the one printed. An atom's neighbours are those within 1.2 times the distance of its nearest, with each distance scaled by the two atoms' covalent radii, and any within the sum of those radii.

The states, with their space group (at a looser tolerance than in the listed structures), their energy in meV per atom above the lowest in DFT and in the learned potential, their volume in Å³/atom, and their r²SCAN+rVV10 gap in eV:
S2 (an ordered state), P-1: 0.0, +1.1, 24.71, 1.34 (3.21 in the hybrid)
S1 (an ordered state), P-1: +0.6, 0.0, 25.57, 1.52 (3.39 in the hybrid)
S3 (an ordered state), P1: +3.2, +4.9, 24.51, 1.37 (3.24 in the hybrid)
S7 (an ordered state), P-1: +9.5, +6.0, 24.12, 1.32 (3.25 in the hybrid)
S4 (an ordered state), P-1: +9.8, +5.3, 24.75, 1.24 (3.22 in the hybrid)
S8 (an ordered state), P-1: +10.0, +6.3, 24.22, 1.27 (3.22 in the hybrid)
S6 (an ordered state), P-1: +11.9, +5.8, 24.46, 1.40 (3.42 in the hybrid)
S5 (an ordered state), P-1: +14.3, +5.6, 24.54, 1.30 (3.25 in the hybrid)
S11 (an ordered state of polymorph S16), P1: +15.3, +6.8, 25.15, 1.23 (3.17 in the hybrid)
S16 (an ordered state), P1: +16.0, +7.1, 25.36, 1.19 (3.16 in the hybrid)
S38 (an ordered state), P1: +17.1, +9.0, 25.28, 1.00 (3.00 in the hybrid)
S29 (an ordered state), P-1: +17.4, +8.2, 25.01, 1.20 (3.15 in the hybrid)
S30 (an ordered state), P-1: +17.8, +8.2, 24.87, 1.21 (3.16 in the hybrid)
S28 (an ordered state of polymorph S30), P-1: +18.0, +8.2, 24.86, 1.19 (3.14 in the hybrid)
S33 (an ordered state), P1: +18.3, +8.8, 25.69, 1.18 (3.17 in the hybrid)
The hybrid's share of exact exchange is 1/ε∞. For S1, S4, S5, S6, S33, S38, S11, S16, S28, S30, S29, S3, S7 and S8 it was taken from another low structure's ε∞. Any other ordering takes its framework's.

The polymorphs in DFT, with the static energy of the lowest state calculated for each, in meV per atom above the lowest of all and then against the competing mixture:
S2: 0.0, +14.3
S1: +0.6, +14.9
S3: +3.2, +17.5
S7: +9.5, +23.8
S4: +9.8, +24.1
S8: +10.0, +24.4
S6: +11.9, +26.2
S5: +14.3, +28.6
S16: +15.3, +29.7
S38: +17.1, +31.4
S29: +17.4, +31.7
S30: +17.8, +32.1
S33: +18.3, +32.6
In static DFT Pd2SCl6 lies 14.3 meV/atom above PdS2Cl6 and PdCl2, which are DFT's lowest mixture of the solids that the potential put in a mixture at any temperature. With the potential's free energies shifted by DFT, the lowest polymorph with DFT and its free energy above the products in meV per atom are S2 at +12.9 at 100 K, S2 at +10.3 at 300 K, S2 at +11.3 at 450 K, S2 at +37.1 at 600 K and S2 at +86.9 at 900 K. On that basis, at 100 and 300 K Pd2SCl6 is unstable, and would split into PdCl2 and PdS2Cl6; at 450, 600 and 900 K it is unstable, and would split into PdCl2 and SCl2 gas.

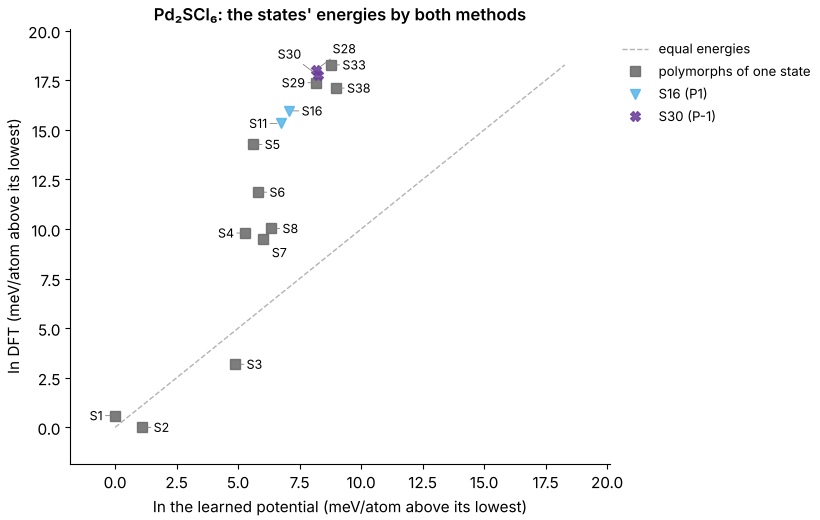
The static energies of the 15 states relaxed in r²SCAN+rVV10 against the learned potential's, by polymorph. DFT puts S2 lowest, and the potential's lowest of these, S1, 0.6 meV/atom above it. After a common shift the two differ by 3.9 meV/atom, as a root mean square.

## Each polymorph's properties

The polymorphs' properties are for static structures, with no thermal expansion and no shift of the gap by vibrations.

Polymorph S2, which is taken as one ordered structure:
volume: 24.71 Å³/atom
r²SCAN+rVV10 gap: 1.340 eV
r²SCAN+rVV10 direct gap: 1.396 eV
gap in the hybrid: 3.209 eV
mean inverse hole mass: 0.24 per electron mass
mean inverse electron mass: 0.36 per electron mass
framework's ε∞: 4.60

Polymorph S1, which is taken as one ordered structure:
volume: 25.57 Å³/atom
r²SCAN+rVV10 gap: 1.519 eV
r²SCAN+rVV10 direct gap: 1.532 eV
gap in the hybrid: 3.387 eV
mean inverse hole mass: 0.27 per electron mass
mean inverse electron mass: 0.15 per electron mass

Polymorph S3, which is taken as one ordered structure:
volume: 24.51 Å³/atom
r²SCAN+rVV10 gap: 1.373 eV
r²SCAN+rVV10 direct gap: 1.427 eV
gap in the hybrid: 3.238 eV
mean inverse hole mass: 0.11 per electron mass
mean inverse electron mass: 0.35 per electron mass

Polymorph S7, which is taken as one ordered structure:
volume: 24.12 Å³/atom
r²SCAN+rVV10 gap: 1.318 eV
r²SCAN+rVV10 direct gap: 1.412 eV
gap in the hybrid: 3.247 eV
mean inverse hole mass: 0.31 per electron mass
mean inverse electron mass: 0.38 per electron mass

Polymorph S4, which is taken as one ordered structure:
volume: 24.75 Å³/atom
r²SCAN+rVV10 gap: 1.238 eV
r²SCAN+rVV10 direct gap: 1.338 eV
gap in the hybrid: 3.216 eV
mean inverse hole mass: 0.29 per electron mass
mean inverse electron mass: 0.26 per electron mass

Polymorph S8, which is taken as one ordered structure:
volume: 24.22 Å³/atom
r²SCAN+rVV10 gap: 1.275 eV
r²SCAN+rVV10 direct gap: 1.358 eV
gap in the hybrid: 3.220 eV
mean inverse hole mass: 0.40 per electron mass
mean inverse electron mass: 0.48 per electron mass

Polymorph S6, which is taken as one ordered structure:
volume: 24.46 Å³/atom
r²SCAN+rVV10 gap: 1.404 eV
r²SCAN+rVV10 direct gap: 1.544 eV
gap in the hybrid: 3.421 eV
mean inverse hole mass: 0.40 per electron mass
mean inverse electron mass: 0.26 per electron mass

Polymorph S5, which is taken as one ordered structure:
volume: 24.54 Å³/atom
r²SCAN+rVV10 gap: 1.304 eV
r²SCAN+rVV10 direct gap: 1.417 eV
gap in the hybrid: 3.255 eV
mean inverse hole mass: 0.17 per electron mass
mean inverse electron mass: 0.11 per electron mass

Polymorph S16 at 100 K, from its state S11 alone, its lowest in free energy:
volume: 25.15 Å³/atom
r²SCAN+rVV10 gap: 1.233 eV
r²SCAN+rVV10 direct gap: 1.306 eV
gap in the hybrid: 3.174 eV
mean inverse hole mass: 0.27 per electron mass
mean inverse electron mass: -0.16 per electron mass (negative, so the band's curvature isn't resolved)

Polymorph S16 at 200 K, from its state S11 alone, its lowest in free energy:
volume: 25.15 Å³/atom
r²SCAN+rVV10 gap: 1.233 eV
r²SCAN+rVV10 direct gap: 1.306 eV
gap in the hybrid: 3.174 eV
mean inverse hole mass: 0.27 per electron mass
mean inverse electron mass: -0.16 per electron mass (negative, so the band's curvature isn't resolved)

Polymorph S16 at 300 K, from its state S11 alone, its lowest in free energy:
volume: 25.15 Å³/atom
r²SCAN+rVV10 gap: 1.233 eV
r²SCAN+rVV10 direct gap: 1.306 eV
gap in the hybrid: 3.174 eV
mean inverse hole mass: 0.27 per electron mass
mean inverse electron mass: -0.16 per electron mass (negative, so the band's curvature isn't resolved)

Polymorph S16 at 450 K, from its state S16 alone, its lowest in free energy:
volume: 25.36 Å³/atom
r²SCAN+rVV10 gap: 1.192 eV
r²SCAN+rVV10 direct gap: 1.274 eV
gap in the hybrid: 3.156 eV
mean inverse hole mass: 0.30 per electron mass
mean inverse electron mass: -0.16 per electron mass (negative, so the band's curvature isn't resolved)

Polymorph S16 at 600 K, from its state S16 alone, its lowest in free energy:
volume: 25.36 Å³/atom
r²SCAN+rVV10 gap: 1.192 eV
r²SCAN+rVV10 direct gap: 1.274 eV
gap in the hybrid: 3.156 eV
mean inverse hole mass: 0.30 per electron mass
mean inverse electron mass: -0.16 per electron mass (negative, so the band's curvature isn't resolved)

Polymorph S16 at 750 K, from its state S16 alone, its lowest in free energy:
volume: 25.36 Å³/atom
r²SCAN+rVV10 gap: 1.192 eV
r²SCAN+rVV10 direct gap: 1.274 eV
gap in the hybrid: 3.156 eV
mean inverse hole mass: 0.30 per electron mass
mean inverse electron mass: -0.16 per electron mass (negative, so the band's curvature isn't resolved)

Polymorph S16 at 900 K, from its state S16 alone, its lowest in free energy:
volume: 25.36 Å³/atom
r²SCAN+rVV10 gap: 1.192 eV
r²SCAN+rVV10 direct gap: 1.274 eV
gap in the hybrid: 3.156 eV
mean inverse hole mass: 0.30 per electron mass
mean inverse electron mass: -0.16 per electron mass (negative, so the band's curvature isn't resolved)

Polymorph S16 at 1050 K, from its state S16 alone, its lowest in free energy:
volume: 25.36 Å³/atom
r²SCAN+rVV10 gap: 1.192 eV
r²SCAN+rVV10 direct gap: 1.274 eV
gap in the hybrid: 3.156 eV
mean inverse hole mass: 0.30 per electron mass
mean inverse electron mass: -0.16 per electron mass (negative, so the band's curvature isn't resolved)

Polymorph S16 at 1200 K, from its state S16 alone, its lowest in free energy:
volume: 25.36 Å³/atom
r²SCAN+rVV10 gap: 1.192 eV
r²SCAN+rVV10 direct gap: 1.274 eV
gap in the hybrid: 3.156 eV
mean inverse hole mass: 0.30 per electron mass
mean inverse electron mass: -0.16 per electron mass (negative, so the band's curvature isn't resolved)

Polymorph S16 at 1500 K, from its state S16 alone, its lowest in free energy:
volume: 25.36 Å³/atom
r²SCAN+rVV10 gap: 1.192 eV
r²SCAN+rVV10 direct gap: 1.274 eV
gap in the hybrid: 3.156 eV
mean inverse hole mass: 0.30 per electron mass
mean inverse electron mass: -0.16 per electron mass (negative, so the band's curvature isn't resolved)

Polymorph S16 at 1800 K, from its state S16 alone, its lowest in free energy:
volume: 25.36 Å³/atom
r²SCAN+rVV10 gap: 1.192 eV
r²SCAN+rVV10 direct gap: 1.274 eV
gap in the hybrid: 3.156 eV
mean inverse hole mass: 0.30 per electron mass
mean inverse electron mass: -0.16 per electron mass (negative, so the band's curvature isn't resolved)

Polymorph S38, which is taken as one ordered structure:
volume: 25.28 Å³/atom
r²SCAN+rVV10 gap: 1.003 eV
r²SCAN+rVV10 direct gap: 1.075 eV
gap in the hybrid: 2.998 eV
mean inverse hole mass: 0.17 per electron mass
mean inverse electron mass: 0.06 per electron mass

Polymorph S29, which is taken as one ordered structure:
volume: 25.01 Å³/atom
r²SCAN+rVV10 gap: 1.201 eV
r²SCAN+rVV10 direct gap: 1.292 eV
gap in the hybrid: 3.146 eV
mean inverse hole mass: 0.17 per electron mass
mean inverse electron mass: -0.17 per electron mass (negative, so the band's curvature isn't resolved)

Polymorph S30, which is taken as one ordered structure:
volume: 24.87 Å³/atom
r²SCAN+rVV10 gap: 1.211 eV
r²SCAN+rVV10 direct gap: 1.325 eV
gap in the hybrid: 3.156 eV
mean inverse hole mass: 0.19 per electron mass
mean inverse electron mass: -0.04 per electron mass (negative, so the band's curvature isn't resolved)

Polymorph S33, which is taken as one ordered structure:
volume: 25.69 Å³/atom
r²SCAN+rVV10 gap: 1.183 eV
r²SCAN+rVV10 direct gap: 1.270 eV
gap in the hybrid: 3.166 eV
mean inverse hole mass: 0.29 per electron mass
mean inverse electron mass: 0.64 per electron mass

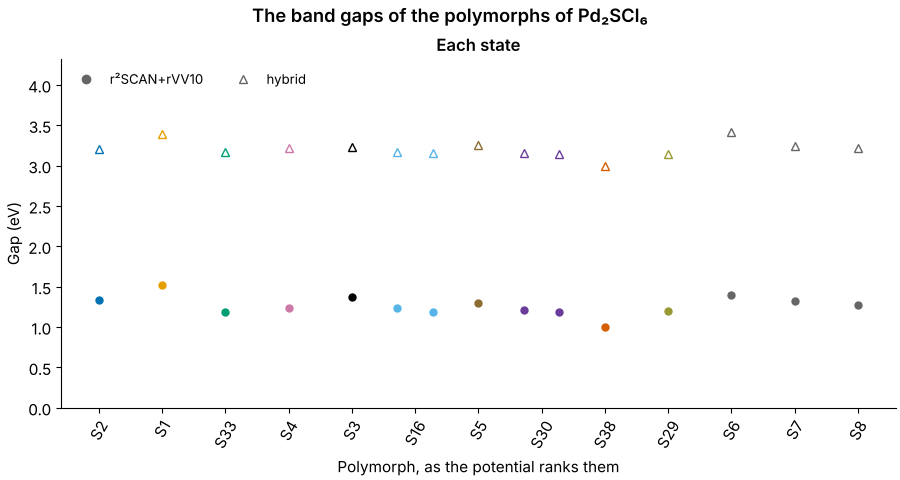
The gaps of each polymorph's states that have DFT, with the hybrid's as triangles; in r²SCAN+rVV10 S2 has 1.34 eV.

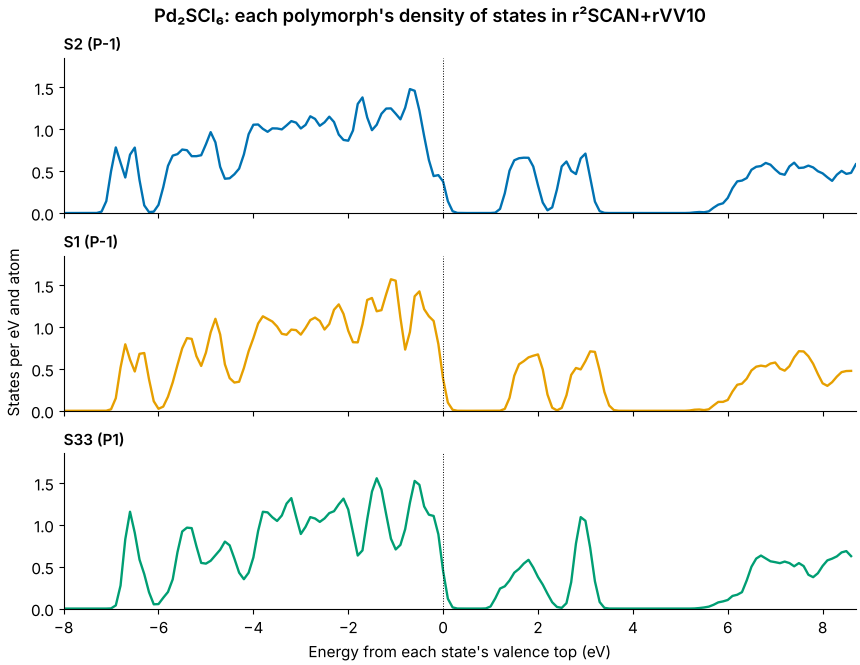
The density of states of S2, S1 and S33, the lowest 3 polymorphs in the potential at 300 K that have DFT. Each state's valence top is put at 0, and each is smeared by 0.1 eV.
